# Absorption with the atoms in motion: CsNa5O3, polymorph S1

The nominal charges in CsNa5O3 are Cs +1, Na +1 and O -2.

## Absorption with the atoms in motion, of CsNa5O3 in polymorph S1

Structure: S1 (P4/nmm), 18 atoms

Displacing a supercell's atoms lets light drive transitions that the static crystal forbids, by momentum or by symmetry, and it shifts and smears the allowed ones. So the independent-particle spectrum of the main supercell of 162 atoms, from the calculation of the gap against temperature, is compared at rest and as displaced for 300 K. Each is VASP's, in r²SCAN+rVV10 at the held density, on a 3×3×1 mesh of 5 distinct wave vectors, with Gaussians of 0.1 eV. It is used up to 6.48 eV, within which the empty bands cover every transition. The density comes from one wave vector and the mesh need not have the crystal's symmetry, so directions that should be alike can differ a little.

### At rest

The least gap on the mesh is 2.4839 eV. VASP printed these diagonal components:

```
  frequency dependent IMAGINARY DIELECTRIC FUNCTION (independent particle, no local field effects) density-density
     E(ev)      X         Y         Z
    1.500000    0.000000    0.000000    0.000000
    1.600000    0.000000    0.000000    0.000000
    1.700000    0.000000    0.000000    0.000000
    1.800000    0.000000    0.000000    0.000000
    1.900000    0.000000    0.000000    0.000000
    2.000000    0.000000    0.000000    0.000000
    2.100000    0.000000    0.000000    0.000000
    2.200000    0.000064    0.000067    0.000000
    2.300000    0.006940    0.007169    0.000000
    2.400000    0.102366    0.103924    0.000000
    2.500000    0.205050    0.204571    0.000000
    2.600000    0.058115    0.055191    0.000245
    2.700000    0.071552    0.032402    0.024647
    2.800000    0.375967    0.322691    0.345433
    2.900000    0.660846    0.774809    0.686246
    3.000000    0.342081    0.409718    0.253090
    3.100000    0.299013    0.269515    0.609467
    3.200000    1.160335    0.955241    1.852131
    3.300000    1.021015    1.129815    1.539458
    3.400000    0.523568    0.719205    0.497986
    3.500000    0.673781    0.688006    0.316105
    3.600000    0.744379    0.634459    0.793366
    3.700000    1.016356    0.814685    0.902622
    3.800000    1.435321    1.470065    1.033003
    3.900000    2.213564    2.109236    1.539375
    4.000000    2.230929    2.355291    1.979621
    4.100000    2.531844    2.829475    1.999454
    4.200000    3.742323    3.664639    1.958391
    4.300000    4.535941    4.454289    2.034630
    4.400000    3.913539    4.018975    2.652013
    4.500000    2.707378    2.450407    3.057114
    4.600000    2.566641    2.502740    2.664993
    4.700000    2.473413    2.597133    3.669059
    4.800000    3.097046    3.045621    5.542519
    4.900000    3.295427    3.343508    5.396160
    5.000000    2.806632    3.060146    4.489506
    5.100000    2.322599    2.203122    3.865187
    5.200000    1.967284    1.860227    3.644722
    5.300000    1.964124    2.034565    2.787642
    5.400000    2.580382    2.488395    2.699385
    5.500000    2.537352    2.411688    2.735715
    5.600000    2.207695    2.342649    3.232689
    5.700000    1.988090    2.190583    3.852999
    5.800000    2.376202    2.159178    3.975521
    5.900000    2.663010    2.608589    3.629193
    6.000000    2.172652    2.330290    2.435544
    6.100000    2.178794    2.050805    1.872671
    6.200000    2.700745    2.557949    1.860619
    6.300000    2.050377    2.218631    1.694099
    6.400000    1.437174    1.586041    1.589970
```

### At 300 K, pattern 1, forward

The least gap on the mesh is 2.3125 eV. VASP printed these diagonal components:

```
  frequency dependent IMAGINARY DIELECTRIC FUNCTION (independent particle, no local field effects) density-density
     E(ev)      X         Y         Z
    1.500000    0.000000    0.000000    0.000000
    1.600000    0.000000    0.000000    0.000000
    1.700000    0.000000    0.000000    0.000000
    1.800000    0.000000    0.000000    0.000000
    1.900000    0.000000    0.000000    0.000000
    2.000000    0.000004    0.000004    0.000000
    2.100000    0.000780    0.000741    0.000018
    2.200000    0.021793    0.021542    0.000600
    2.300000    0.087744    0.090183    0.003909
    2.400000    0.092354    0.099099    0.014156
    2.500000    0.129870    0.132120    0.054743
    2.600000    0.182555    0.208074    0.138478
    2.700000    0.388935    0.387057    0.269394
    2.800000    0.453751    0.437264    0.446640
    2.900000    0.358542    0.451873    0.602854
    3.000000    0.653261    0.663039    0.775380
    3.100000    0.839992    0.820729    0.989063
    3.200000    0.746915    0.782086    1.025715
    3.300000    0.657299    0.667885    0.856158
    3.400000    0.696193    0.675327    0.777674
    3.500000    0.905588    0.921080    0.892684
    3.600000    1.197743    1.239583    1.075678
    3.700000    1.719389    1.708932    1.283267
    3.800000    1.937455    2.026307    1.473760
    3.900000    2.170641    2.338055    1.773838
    4.000000    2.538685    2.589516    2.020493
    4.100000    2.890556    2.862578    2.067461
    4.200000    2.946550    3.031414    2.226394
    4.300000    2.972051    3.037043    2.497750
    4.400000    3.033394    3.060033    2.742077
    4.500000    3.040525    3.099646    2.987154
    4.600000    2.998645    2.925388    3.365332
    4.700000    2.788508    2.799300    3.652621
    4.800000    2.604986    2.671066    3.843790
    4.900000    2.538961    2.558931    3.871566
    5.000000    2.551653    2.475263    3.781398
    5.100000    2.515919    2.453626    3.654384
    5.200000    2.427214    2.486822    3.345339
    5.300000    2.365836    2.453134    3.207088
    5.400000    2.371747    2.487908    3.211925
    5.500000    2.414708    2.557028    3.303668
    5.600000    2.398046    2.436996    3.322946
    5.700000    2.416408    2.360023    3.347184
    5.800000    2.411395    2.375226    3.216087
    5.900000    2.360590    2.376836    3.015475
    6.000000    2.317531    2.300906    2.754752
    6.100000    2.175091    2.182806    2.389271
    6.200000    2.051124    2.104513    2.120471
    6.300000    2.032856    2.065726    1.934024
    6.400000    2.077572    2.151457    1.808106
```

### At 300 K, pattern 1, reversed

The least gap on the mesh is 2.1729 eV. VASP printed these diagonal components:

```
  frequency dependent IMAGINARY DIELECTRIC FUNCTION (independent particle, no local field effects) density-density
     E(ev)      X         Y         Z
    1.500000    0.000000    0.000000    0.000000
    1.600000    0.000000    0.000000    0.000000
    1.700000    0.000000    0.000000    0.000000
    1.800000    0.000000    0.000000    0.000000
    1.900000    0.000004    0.000031    0.000001
    2.000000    0.000468    0.002753    0.000046
    2.100000    0.014489    0.033942    0.000862
    2.200000    0.098995    0.072924    0.008998
    2.300000    0.123005    0.082179    0.034929
    2.400000    0.061343    0.083410    0.039740
    2.500000    0.135483    0.113821    0.068372
    2.600000    0.231194    0.199978    0.221743
    2.700000    0.283946    0.331435    0.339793
    2.800000    0.296467    0.348889    0.453524
    2.900000    0.407196    0.376060    0.547604
    3.000000    0.606381    0.545775    0.685588
    3.100000    0.740303    0.732781    1.016014
    3.200000    0.869583    0.863673    1.210577
    3.300000    0.880008    0.872099    1.001564
    3.400000    0.771852    0.861456    0.712165
    3.500000    0.988304    1.008287    0.798590
    3.600000    1.293009    1.185229    0.983939
    3.700000    1.529090    1.401255    1.095382
    3.800000    1.803479    1.809653    1.311390
    3.900000    2.269218    2.245895    1.841299
    4.000000    2.590970    2.667393    2.118853
    4.100000    2.718159    2.885360    2.129426
    4.200000    3.022850    3.026297    2.209478
    4.300000    3.120351    3.135353    2.382322
    4.400000    3.237043    3.180735    2.619982
    4.500000    3.347312    3.177189    2.974561
    4.600000    3.208942    3.220806    3.464051
    4.700000    2.981655    3.069383    4.015036
    4.800000    2.819759    2.855750    4.295424
    4.900000    2.676590    2.728148    4.355141
    5.000000    2.598997    2.626132    4.176335
    5.100000    2.595689    2.545513    3.862370
    5.200000    2.633163    2.538259    3.588104
    5.300000    2.585903    2.537327    3.394896
    5.400000    2.513304    2.496651    3.259054
    5.500000    2.365052    2.406811    3.188290
    5.600000    2.238276    2.315490    3.192910
    5.700000    2.171914    2.204269    3.205967
    5.800000    2.285268    2.198962    3.161156
    5.900000    2.443748    2.297174    2.870610
    6.000000    2.364464    2.329095    2.477581
    6.100000    2.217028    2.232442    2.227004
    6.200000    2.204730    2.217311    2.056331
    6.300000    2.249283    2.277374    1.883421
    6.400000    2.271332    2.357877    1.827717
```

### At 300 K, pattern 2, forward

The least gap on the mesh is 2.2102 eV. VASP printed these diagonal components:

```
  frequency dependent IMAGINARY DIELECTRIC FUNCTION (independent particle, no local field effects) density-density
     E(ev)      X         Y         Z
    1.500000    0.000000    0.000000    0.000000
    1.600000    0.000000    0.000000    0.000000
    1.700000    0.000000    0.000000    0.000000
    1.800000    0.000000    0.000000    0.000000
    1.900000    0.000001    0.000003    0.000000
    2.000000    0.000176    0.000523    0.000026
    2.100000    0.009568    0.016222    0.000859
    2.200000    0.083674    0.089527    0.005002
    2.300000    0.118931    0.119377    0.010093
    2.400000    0.056255    0.070872    0.021693
    2.500000    0.123334    0.096288    0.049188
    2.600000    0.226115    0.235603    0.182644
    2.700000    0.316218    0.361104    0.413791
    2.800000    0.269422    0.375573    0.441617
    2.900000    0.371467    0.381787    0.501076
    3.000000    0.662917    0.567804    0.988634
    3.100000    0.742141    0.769126    1.219235
    3.200000    0.720845    0.769211    0.895377
    3.300000    0.630779    0.788297    0.655510
    3.400000    0.777746    0.838943    0.706065
    3.500000    0.858602    0.844201    0.856269
    3.600000    1.133720    1.047731    0.978266
    3.700000    1.478652    1.466864    1.210023
    3.800000    1.684038    1.847194    1.569487
    3.900000    2.004618    2.075968    1.741125
    4.000000    2.360740    2.403936    1.829830
    4.100000    2.832651    2.810251    1.981849
    4.200000    3.056923    3.131708    2.236831
    4.300000    3.172633    3.274085    2.378769
    4.400000    3.421948    3.318067    2.547469
    4.500000    3.459452    3.244398    2.836761
    4.600000    3.228828    3.139593    3.285229
    4.700000    2.942255    3.086159    3.736559
    4.800000    2.800322    2.907010    4.083310
    4.900000    2.673274    2.722869    4.453753
    5.000000    2.556291    2.594905    4.417585
    5.100000    2.583652    2.531650    3.988617
    5.200000    2.618227    2.596943    3.614469
    5.300000    2.591643    2.607734    3.344988
    5.400000    2.552469    2.530496    3.263274
    5.500000    2.442252    2.436937    3.170064
    5.600000    2.312938    2.390181    3.140404
    5.700000    2.235487    2.312511    3.067334
    5.800000    2.237051    2.302711    2.985397
    5.900000    2.287273    2.376309    2.875921
    6.000000    2.404650    2.325028    2.781073
    6.100000    2.431414    2.259009    2.534002
    6.200000    2.304264    2.246061    2.184397
    6.300000    2.154712    2.163485    1.923233
    6.400000    2.164359    2.223188    1.790693
```

### At 300 K, pattern 2, reversed

The least gap on the mesh is 2.3998 eV. VASP printed these diagonal components:

```
  frequency dependent IMAGINARY DIELECTRIC FUNCTION (independent particle, no local field effects) density-density
     E(ev)      X         Y         Z
    1.500000    0.000000    0.000000    0.000000
    1.600000    0.000000    0.000000    0.000000
    1.700000    0.000000    0.000000    0.000000
    1.800000    0.000000    0.000000    0.000000
    1.900000    0.000000    0.000000    0.000000
    2.000000    0.000000    0.000000    0.000000
    2.100000    0.000010    0.000010    0.000001
    2.200000    0.001640    0.001670    0.000142
    2.300000    0.037455    0.042364    0.005396
    2.400000    0.143379    0.171985    0.043230
    2.500000    0.171599    0.163887    0.077445
    2.600000    0.213622    0.138768    0.090349
    2.700000    0.309754    0.341115    0.275098
    2.800000    0.427944    0.513842    0.495180
    2.900000    0.603919    0.499455    0.608485
    3.000000    0.571517    0.550451    0.638414
    3.100000    0.551619    0.657844    0.807828
    3.200000    0.712782    0.706474    1.079646
    3.300000    0.796075    0.775309    1.102447
    3.400000    0.793329    0.828767    0.910128
    3.500000    0.953131    0.853510    0.825946
    3.600000    1.312688    1.197529    0.966764
    3.700000    1.494049    1.622291    1.146372
    3.800000    1.737787    1.869664    1.381175
    3.900000    2.255264    2.366886    1.790116
    4.000000    2.798675    2.868178    2.131504
    4.100000    3.239738    3.123028    2.211378
    4.200000    3.404436    3.190984    2.289121
    4.300000    3.313679    3.042331    2.584688
    4.400000    3.073791    2.921739    2.847683
    4.500000    2.782107    2.845845    3.043317
    4.600000    2.639560    2.797776    3.351406
    4.700000    2.614790    2.788886    3.719424
    4.800000    2.631665    2.687137    4.004257
    4.900000    2.642319    2.592742    4.088027
    5.000000    2.599153    2.583240    3.865670
    5.100000    2.527246    2.430966    3.616320
    5.200000    2.414728    2.273225    3.397878
    5.300000    2.471847    2.336894    3.318471
    5.400000    2.553331    2.513172    3.355276
    5.500000    2.540159    2.505693    3.369403
    5.600000    2.435861    2.387319    3.214519
    5.700000    2.288743    2.299201    3.102714
    5.800000    2.263339    2.289839    2.985029
    5.900000    2.314727    2.322990    2.811507
    6.000000    2.383626    2.320212    2.545560
    6.100000    2.312399    2.250783    2.283830
    6.200000    2.269073    2.146697    2.070690
    6.300000    2.141840    2.106546    1.951588
    6.400000    2.080469    2.129625    1.870505
```

### The onset and the weight

VASP's data file has the same curves more finely. Averaged over the three directions, over steps of 0.02 eV, and over each pair of arrangements, they are:

```
E (eV), at rest, pattern 1, pattern 2
1.96 0.0000 0.0001 0.0000
1.98 0.0000 0.0003 0.0000
2.00 0.0000 0.0006 0.0001
2.02 0.0000 0.0011 0.0003
2.04 0.0000 0.0020 0.0007
2.06 0.0000 0.0035 0.0013
2.08 0.0000 0.0056 0.0025
2.10 0.0000 0.0085 0.0045
2.12 0.0000 0.0124 0.0075
2.14 0.0000 0.0172 0.0117
2.16 0.0000 0.0230 0.0171
2.18 0.0000 0.0299 0.0235
2.20 0.0000 0.0375 0.0303
2.22 0.0001 0.0457 0.0369
2.24 0.0004 0.0538 0.0429
2.26 0.0010 0.0611 0.0478
2.28 0.0023 0.0668 0.0519
2.30 0.0048 0.0702 0.0556
2.32 0.0096 0.0710 0.0597
2.34 0.0177 0.0697 0.0647
2.36 0.0302 0.0673 0.0708
2.38 0.0474 0.0653 0.0776
2.40 0.0689 0.0652 0.0846
2.42 0.0924 0.0678 0.0911
2.44 0.1146 0.0737 0.0970
2.46 0.1313 0.0823 0.1023
2.48 0.1390 0.0933 0.1076
2.50 0.1359 0.1058 0.1137
2.52 0.1228 0.1198 0.1213
2.54 0.1026 0.1354 0.1312
2.56 0.0792 0.1533 0.1440
2.58 0.0568 0.1738 0.1605
2.60 0.0382 0.1972 0.1815
2.62 0.0252 0.2231 0.2071
2.64 0.0184 0.2509 0.2371
2.66 0.0185 0.2793 0.2702
2.68 0.0263 0.3072 0.3040
2.70 0.0436 0.3332 0.3359
2.72 0.0729 0.3561 0.3635
2.74 0.1170 0.3750 0.3853
2.76 0.1780 0.3893 0.4011
2.78 0.2560 0.3993 0.4122
2.80 0.3486 0.4060 0.4206
2.82 0.4490 0.4110 0.4288
2.84 0.5473 0.4166 0.4389
2.86 0.6307 0.4249 0.4528
2.88 0.6864 0.4381 0.4712
2.90 0.7046 0.4578 0.4947
2.92 0.6814 0.4849 0.5229
2.94 0.6202 0.5194 0.5552
2.96 0.5317 0.5604 0.5903
2.98 0.4313 0.6064 0.6269
3.00 0.3363 0.6549 0.6632
3.02 0.2626 0.7035 0.6973
3.04 0.2236 0.7495 0.7278
3.06 0.2293 0.7909 0.7538
3.08 0.2860 0.8266 0.7748
3.10 0.3958 0.8561 0.7910
3.12 0.5540 0.8795 0.8029
3.14 0.7483 0.8973 0.8108
3.16 0.9579 0.9094 0.8151
3.18 1.1568 0.9158 0.8160
3.20 1.3189 0.9160 0.8139
3.22 1.4239 0.9094 0.8094
3.24 1.4617 0.8958 0.8036
3.26 1.4337 0.8757 0.7978
3.28 1.3507 0.8505 0.7935
3.30 1.2288 0.8225 0.7916
3.32 1.0854 0.7947 0.7923
3.34 0.9367 0.7704 0.7952
3.36 0.7963 0.7530 0.7995
3.38 0.6753 0.7455 0.8043
3.40 0.5824 0.7499 0.8092
3.42 0.5224 0.7668 0.8142
3.44 0.4960 0.7950 0.8204
3.46 0.4991 0.8319 0.8297
3.48 0.5235 0.8743 0.8441
3.50 0.5594 0.9191 0.8658
3.52 0.5982 0.9646 0.8967
3.54 0.6342 1.0105 0.9372
3.56 0.6660 1.0580 0.9870
3.58 0.6951 1.1084 1.0442
3.60 0.7242 1.1628 1.1062
3.62 0.7557 1.2210 1.1699
3.64 0.7902 1.2816 1.2327
3.66 0.8275 1.3424 1.2927
3.68 0.8676 1.4009 1.3492
3.70 0.9117 1.4560 1.4030
3.72 0.9628 1.5077 1.4552
3.74 1.0254 1.5580 1.5076
3.76 1.1035 1.6095 1.5621
3.78 1.1998 1.6653 1.6199
3.80 1.3137 1.7275 1.6818
3.82 1.4417 1.7965 1.7480
3.84 1.5775 1.8714 1.8178
3.86 1.7131 1.9497 1.8903
3.88 1.8406 2.0288 1.9644
3.90 1.9527 2.1063 2.0390
3.92 2.0441 2.1802 2.1133
3.94 2.1114 2.2493 2.1868
3.96 2.1548 2.3129 2.2592
3.98 2.1778 2.3701 2.3299
4.00 2.1886 2.4206 2.3987
4.02 2.1986 2.4640 2.4651
4.04 2.2212 2.5013 2.5289
4.06 2.2681 2.5337 2.5895
4.08 2.3462 2.5634 2.6465
4.10 2.4551 2.5923 2.6995
4.12 2.5868 2.6219 2.7479
4.14 2.7292 2.6526 2.7910
4.16 2.8699 2.6839 2.8282
4.18 3.0011 2.7146 2.8594
4.20 3.1213 2.7437 2.8847
4.22 3.2351 2.7703 2.9049
4.24 3.3479 2.7944 2.9212
4.26 3.4623 2.8164 2.9351
4.28 3.5744 2.8371 2.9481
4.30 3.6732 2.8575 2.9611
4.32 3.7435 2.8788 2.9744
4.34 3.7703 2.9015 2.9879
4.36 3.7430 2.9260 3.0008
4.38 3.6592 2.9520 3.0123
4.40 3.5260 2.9789 3.0216
4.42 3.3588 3.0058 3.0282
4.44 3.1781 3.0321 3.0321
4.46 3.0048 3.0573 3.0340
4.48 2.8557 3.0814 3.0346
4.50 2.7406 3.1043 3.0354
4.52 2.6614 3.1262 3.0376
4.54 2.6135 3.1469 3.0422
4.56 2.5884 3.1660 3.0498
4.58 2.5783 3.1829 3.0604
4.60 2.5788 3.1970 3.0738
4.62 2.5912 3.2079 3.0891
4.64 2.6221 3.2153 3.1053
4.66 2.6812 3.2192 3.1211
4.68 2.7775 3.2199 3.1356
4.70 2.9157 3.2176 3.1479
4.72 3.0933 3.2130 3.1578
4.74 3.2992 3.2066 3.1658
4.76 3.5154 3.1990 3.1726
4.78 3.7200 3.1906 3.1791
4.80 3.8920 3.1818 3.1856
4.82 4.0156 3.1723 3.1920
4.84 4.0841 3.1619 3.1974
4.86 4.0996 3.1502 3.2005
4.88 4.0712 3.1367 3.2001
4.90 4.0103 3.1215 3.1952
4.92 3.9271 3.1047 3.1855
4.94 3.8278 3.0870 3.1711
4.96 3.7148 3.0693 3.1521
4.98 3.5889 3.0519 3.1291
5.00 3.4516 3.0350 3.1026
5.02 3.3070 3.0179 3.0733
5.04 3.1617 3.0000 3.0419
5.06 3.0239 2.9807 3.0097
5.08 2.9011 2.9599 2.9776
5.10 2.7983 2.9379 2.9465
5.12 2.7165 2.9157 2.9170
5.14 2.6520 2.8941 2.8894
5.16 2.5978 2.8737 2.8637
5.18 2.5460 2.8546 2.8403
5.20 2.4903 2.8365 2.8195
5.22 2.4292 2.8192 2.8021
5.24 2.3662 2.8023 2.7889
5.26 2.3103 2.7862 2.7807
5.28 2.2728 2.7710 2.7776
5.30 2.2643 2.7575 2.7788
5.32 2.2905 2.7460 2.7830
5.34 2.3490 2.7370 2.7883
5.36 2.4292 2.7305 2.7930
5.38 2.5147 2.7261 2.7953
5.40 2.5877 2.7235 2.7944
5.42 2.6345 2.7217 2.7901
5.44 2.6492 2.7199 2.7824
5.46 2.6348 2.7172 2.7718
5.48 2.6011 2.7126 2.7588
5.50 2.5621 2.7058 2.7440
5.52 2.5313 2.6967 2.7274
5.54 2.5184 2.6859 2.7093
5.56 2.5273 2.6740 2.6897
5.58 2.5553 2.6621 2.6687
5.60 2.5944 2.6509 2.6468
5.62 2.6340 2.6409 2.6248
5.64 2.6647 2.6326 2.6033
5.66 2.6810 2.6260 2.5835
5.68 2.6832 2.6211 2.5660
5.70 2.6773 2.6177 2.5512
5.72 2.6737 2.6156 2.5391
5.74 2.6832 2.6142 2.5294
5.76 2.7139 2.6129 2.5217
5.78 2.7671 2.6110 2.5155
5.80 2.8373 2.6079 2.5106
5.82 2.9119 2.6032 2.5068
5.84 2.9750 2.5965 2.5039
5.86 3.0113 2.5875 2.5017
5.88 3.0094 2.5757 2.5000
5.90 2.9643 2.5605 2.4981
5.92 2.8775 2.5414 2.4952
5.94 2.7565 2.5182 2.4906
5.96 2.6129 2.4905 2.4835
5.98 2.4606 2.4589 2.4733
6.00 2.3140 2.4239 2.4598
6.02 2.1865 2.3865 2.4427
6.04 2.0894 2.3478 2.4222
6.06 2.0304 2.3091 2.3987
6.08 2.0132 2.2719 2.3728
6.10 2.0362 2.2375 2.3452
6.12 2.0928 2.2069 2.3168
6.14 2.1711 2.1807 2.2883
6.16 2.2551 2.1588 2.2599
6.18 2.3271 2.1408 2.2317
6.20 2.3705 2.1259 2.2035
6.22 2.3730 2.1131 2.1753
6.24 2.3296 2.1017 2.1474
6.26 2.2434 2.0912 2.1204
6.28 2.1245 2.0818 2.0954
6.30 1.9876 2.0739 2.0739
6.32 1.8492 2.0684 2.0571
6.34 1.7247 2.0662 2.0458
6.36 1.6268 2.0678 2.0402
6.38 1.5640 2.0734 2.0397
6.40 1.5401 2.0825 2.0433
6.42 1.5540 2.0939 2.0498
6.44 1.6003 2.1063 2.0582
6.46 1.6714 2.1185 2.0678
```

Each is summed from zero, a row standing for 0.01 eV on either side, and the table gives the photon energy by which the area reaches each value. Areas are used since the mesh leaves spikes in the curve itself.

| Area under ε₂ from zero (eV) | Reached at rest by (eV) | At 300 K, pattern 1 (eV) | At 300 K, pattern 2 (eV) | Shift (meV) |
| --- | --- | --- | --- | --- |
| 0.01 | 2.467 | 2.327 | 2.362 | −123 ± 18 |
| 0.03 | 2.747 | 2.556 | 2.556 | −191 ± 1 |
| 0.1 | 2.901 | 2.795 | 2.797 | −105 ± 1 |
| 0.3 | 3.223 | 3.128 | 3.128 | −95 ± 1 |
| 1 | 3.918 | 3.797 | 3.813 | −113 ± 8 |
| 3 | 4.613 | 4.558 | 4.560 | −54 ± 1 |

The area in each window, in eV, shows how the motion changes the absorption there.

| Window (eV) | At rest | At 300 K |
| --- | --- | --- |
| 2.0 to 2.5 | 0.0146 | 0.0229 ± 0.0001 |
| 2.5 to 3.0 | 0.1405 | 0.1784 ± 0.0025 |
| 3.0 to 3.5 | 0.3919 | 0.4054 ± 0.0079 |
| 3.5 to 4.0 | 0.6293 | 0.7984 ± 0.0138 |
| 4.0 to 4.5 | 1.5279 | 1.4128 ± 0.0183 |
| 4.5 to 5.0 | 1.6513 | 1.5743 ± 0.0060 |
| 5.0 to 5.5 | 1.3107 | 1.4190 ± 0.0068 |
| 5.5 to 6.0 | 1.3552 | 1.2911 ± 0.0102 |

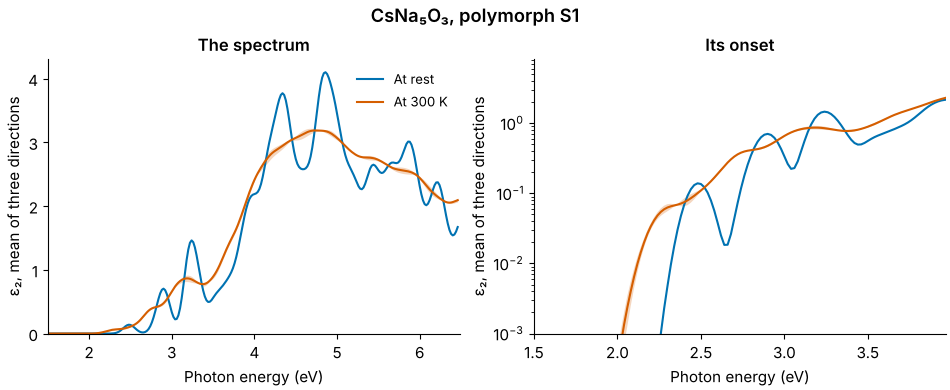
The imaginary part of the permittivity in a supercell of 162 atoms, at rest and displaced as at 300 K, on a linear and a logarithmic scale. The shading spans the two pairs of arrangements. Both curves have the same Gaussian smearing of 0.1 eV.

### Limits

The mesh's least gap at rest is 2.48 eV, against 2.48 eV at the wave vectors where the gap's shift is followed. A mesh this coarse can leave false peaks in either curve, and no finer one was tried.

The smallest areas can follow the smearing's tail and each arrangement's outermost levels, whose least gaps on the mesh are 2.31, 2.17, 2.21 and 2.40 eV. Those depend on the supercell's size, so these shifts aren't the gap's.

Electrons and holes don't interact, the gap is that of r²SCAN+rVV10, and spin–orbit coupling, thermal expansion and polar waves longer than the supercell are left out.

The bars are half the difference between two pairs of arrangements, and at least one in the last digit. They cover sampling alone, and two pairs can agree by chance.

The displacements are those of PET-MAD's harmonic phonons, and DFT's restoring work on them is 1.10 times the harmonic one.

### Wall time and hardware

VASP, r²SCAN+rVV10, self-consistent density and optical spectrum of a supercell of 162 atoms: 46 min of wall time in one run, on 60 virtual x86-64 CPUs of shared hosts, with one rank on each or on every other one
VASP, r²SCAN+rVV10, self-consistent density and optical spectrum of a supercell of 162 atoms: a median of 89 min of wall time each (41 to 121 over 4 runs, to the nearest minute), on 16 virtual x86-64 CPUs of shared hosts
